# The search for the structures of VCo5F20

The nominal charges in VCo5F20 are V +5, Co +3 and F -1. A search relaxed 33499 starts, in cells of up to 52 atoms, and found 3836 distinct states, numbered from the lowest. These energies come from a learned interatomic potential, not from DFT, and are for static structures at zero pressure. They are in meV per atom above the lowest state. A structure is given by its space group, its conventional cell in Å and degrees, and one atom of each site, with its Wyckoff position and fractional coordinates. Wave vectors and meshes refer to the primitive cell that was calculated, which isn't always the one printed. An atom's neighbours are those within 1.2 times the distance of its nearest, with each distance scaled by the two atoms' covalent radii, and any within the sum of those radii.

## The course of the search

Of the states, 8 lie within 5 meV/atom of the lowest, 18 within 10, 264 within 25, 1323 within 50 and 3280 within 100. After the first search, 3 more lineages each began from starts of their own, and then all were merged. Before the merger the first search ended at 0.0 meV/atom, and the others at +9.6, +6.6 and +15.5. No start reached the lowest state directly: it came from changing or reordering another, so a lower state may well exist. Within 50 meV/atom of it, starts reached 1322 states, 783 of them only once and 139 twice. By the Chao1 estimate about 2187 more in that range were missed.

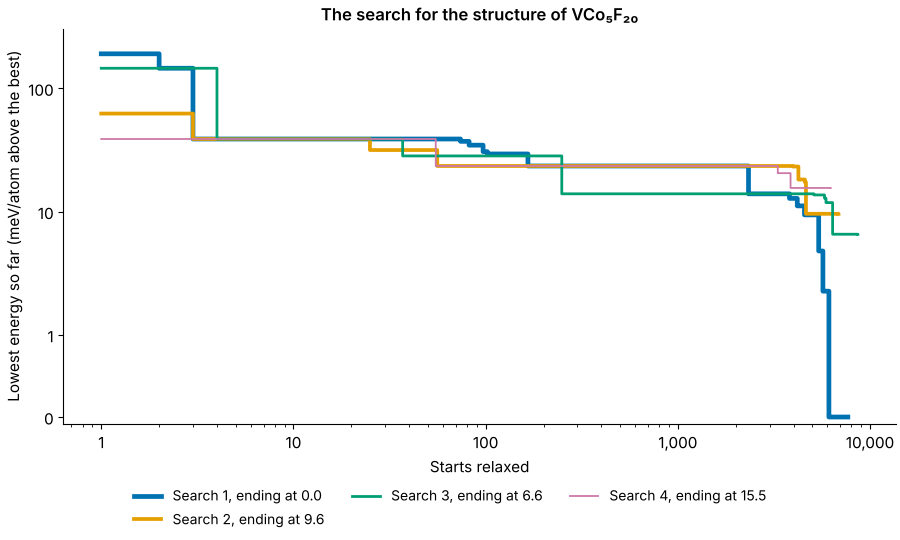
The lowest energy against the number of starts in 4 independent searches, which ended at 0.0, 9.6, 6.6 and 15.5 meV/atom above the lowest state. They were then merged, and 3,960 more starts, not shown, found nothing lower. The energy axis is linear up to 1 meV/atom and logarithmic above.

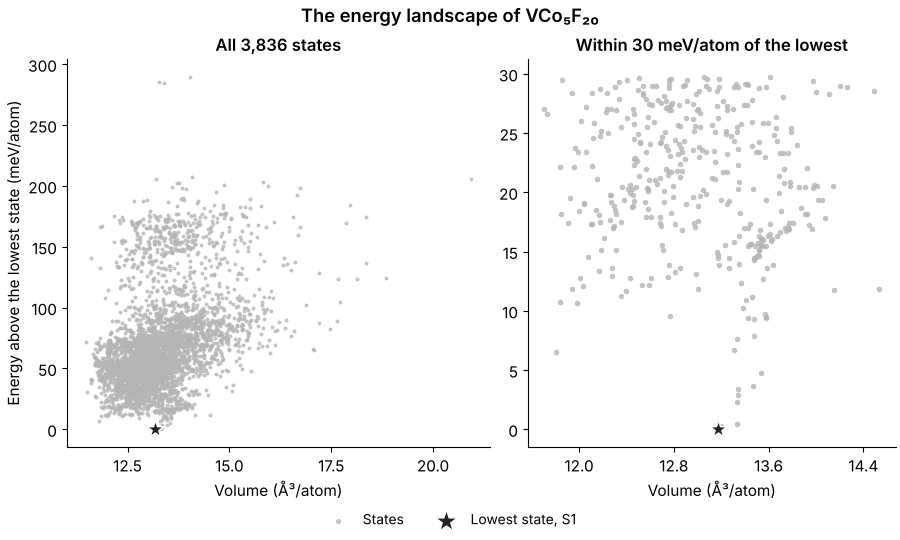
The energy and volume of the 3,836 states that the search relaxed fully, of which 379 lie within 30 meV/atom of the lowest. The lowest, S1, has space group P1 and 13.18 Å³/atom. Only the lower starts were followed to the end, so high states are under-counted.

## The low-lying structures

S1, with 52 atoms in the cell that was calculated:
P1; a 5.286, b 9.601, c 13.773, α 100.0, β 95.5, γ 90.0
V 0.526 0.883 0.852
V 0.036 0.383 0.853
Co 0.022 0.633 0.361
Co 0.373 0.316 0.088
Co 0.273 0.437 0.552
Co 0.516 0.384 0.349
Co 0.872 0.064 0.087
Co 0.017 0.126 0.348
Co 0.382 0.818 0.096
Co 0.771 0.175 0.550
Co 0.522 0.883 0.360
Co 0.882 0.567 0.097
F 0.715 0.230 0.397
F 0.314 0.533 0.314
F 0.085 0.573 0.483
F 0.673 0.211 0.055
F 0.580 0.476 0.128
F 0.798 0.957 0.958
F 0.658 0.722 0.865
F 0.168 0.550 0.868
F 0.942 0.171 0.224
F 0.962 0.351 0.571
F 0.215 0.304 0.396
F 0.347 0.542 0.664
F 0.817 0.462 0.319
F 0.081 0.420 0.132
F 0.173 0.153 0.055
F 0.339 0.855 0.964
F 0.417 0.053 0.877
F 0.843 0.466 0.963
F 0.443 0.277 0.224
F 0.460 0.270 0.570
F 0.730 0.737 0.400
F 0.318 0.033 0.318
F 0.050 0.095 0.478
F 0.681 0.712 0.064
F 0.580 0.982 0.131
F 0.920 0.226 0.878
F 0.787 0.411 0.773
F 0.719 0.915 0.767
F 0.943 0.667 0.230
F 0.584 0.004 0.482
F 0.230 0.798 0.400
F 0.550 0.479 0.479
F 0.814 0.959 0.314
F 0.079 0.924 0.127
F 0.182 0.657 0.064
F 0.234 0.307 0.770
F 0.303 0.361 0.960
F 0.270 0.818 0.774
F 0.443 0.784 0.230
F 0.846 0.124 0.662
V has 6 F at 1.69–1.98 Å; Co has 5 or 6 F at 1.71–2.00 Å.
Volume 13.18 Å³/atom. Energy 0.0 meV/atom.
By those neighbours, no two V share an anion; the Co polyhedra share corners with one another and form sheets. All the bonds between cations and anions together form sheets.

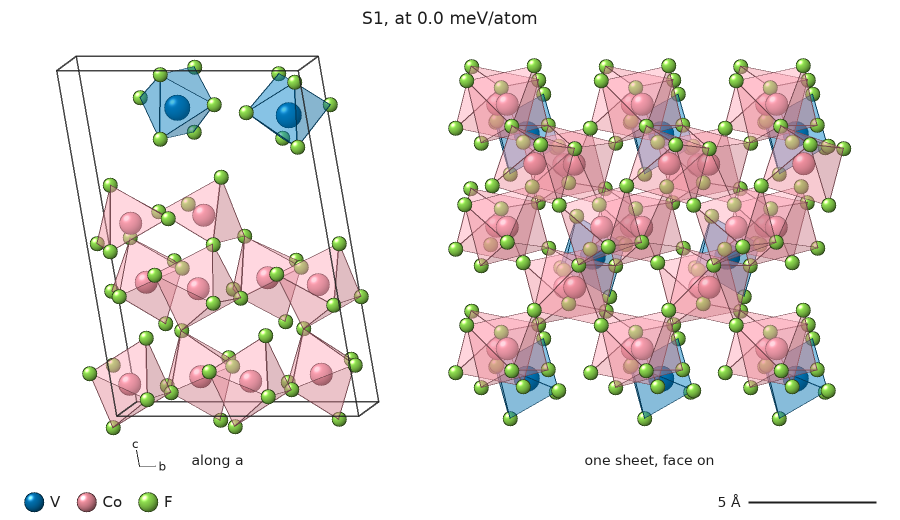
S1, at 0.0 meV/atom, seen along a (left) and as one sheet, face on (right), with its conventional cell outlined. Polyhedra are drawn round V and Co.

S2, with 52 atoms in the cell that was calculated:
P1; a 5.291, b 9.596, c 13.817, α 100.2, β 96.2, γ 90.0
V 0.592 0.308 0.853
V 0.101 0.824 0.853
Co 0.578 0.564 0.350
Co 0.930 0.253 0.095
Co 0.836 0.873 0.550
Co 0.084 0.321 0.360
Co 0.430 0.003 0.095
Co 0.584 0.070 0.359
Co 0.934 0.753 0.090
Co 0.338 0.612 0.552
Co 0.079 0.822 0.350
Co 0.434 0.500 0.091
F 0.293 0.174 0.398
F 0.878 0.470 0.320
F 0.150 0.441 0.483
F 0.226 0.147 0.060
F 0.135 0.416 0.127
F 0.476 0.152 0.879
F 0.340 0.331 0.771
F 0.356 0.897 0.964
F 0.503 0.104 0.228
F 0.527 0.788 0.570
F 0.793 0.235 0.398
F 0.915 0.981 0.661
F 0.373 0.397 0.314
F 0.636 0.361 0.133
F 0.726 0.091 0.060
F 0.791 0.232 0.772
F 0.851 0.293 0.963
F 0.980 0.991 0.878
F 0.003 0.220 0.228
F 0.028 0.709 0.571
F 0.277 0.668 0.398
F 0.873 0.970 0.314
F 0.116 0.918 0.479
F 0.234 0.646 0.060
F 0.136 0.914 0.133
F 0.853 0.755 0.770
F 0.302 0.859 0.773
F 0.718 0.477 0.865
F 0.499 0.608 0.227
F 0.649 0.011 0.482
F 0.778 0.742 0.399
F 0.615 0.532 0.479
F 0.379 0.899 0.319
F 0.636 0.857 0.126
F 0.734 0.592 0.059
F 0.228 0.662 0.868
F 0.895 0.792 0.960
F 0.391 0.394 0.960
F 0.998 0.714 0.227
F 0.414 0.563 0.665
V has 6 F at 1.69–1.99 Å; Co has 5 or 6 F at 1.71–2.00 Å.
Volume 13.20 Å³/atom. Energy +0.3 meV/atom.
By those neighbours, no two V share an anion; the Co polyhedra share corners with one another and form sheets. All the bonds between cations and anions together form sheets.

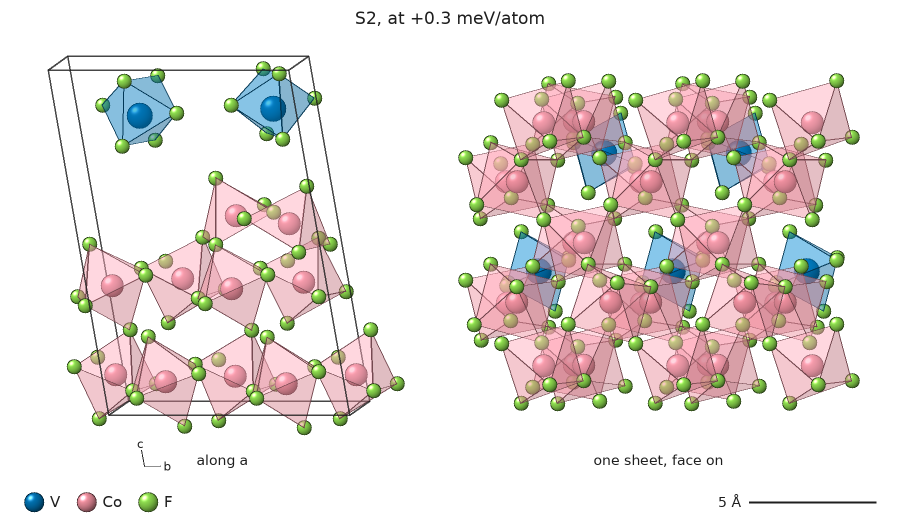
S2, at +0.3 meV/atom, seen along a (left) and as one sheet, face on (right), with its conventional cell outlined. Polyhedra are drawn round V and Co.

S3, with 52 atoms in the cell that was calculated:
P1; a 5.282, b 9.607, c 13.886, α 100.3, β 90.3, γ 90.0
V 0.813 0.879 0.856
V 0.307 0.379 0.856
Co 0.180 0.633 0.358
Co 0.595 0.315 0.088
Co 0.383 0.437 0.546
Co 0.677 0.384 0.346
Co 0.095 0.064 0.089
Co 0.176 0.127 0.346
Co 0.603 0.817 0.097
Co 0.884 0.176 0.547
Co 0.679 0.884 0.358
Co 0.103 0.566 0.097
F 0.863 0.231 0.393
F 0.985 0.463 0.317
F 0.212 0.574 0.479
F 0.904 0.209 0.056
F 0.792 0.475 0.127
F 0.055 0.955 0.961
F 0.942 0.719 0.869
F 0.443 0.544 0.870
F 0.133 0.171 0.223
F 0.067 0.352 0.565
F 0.362 0.305 0.394
F 0.432 0.541 0.658
F 0.482 0.534 0.312
F 0.292 0.419 0.131
F 0.404 0.152 0.056
F 0.595 0.851 0.965
F 0.691 0.049 0.880
F 0.093 0.464 0.966
F 0.633 0.277 0.223
F 0.567 0.270 0.564
F 0.878 0.738 0.397
F 0.982 0.960 0.312
F 0.178 0.097 0.475
F 0.910 0.711 0.065
F 0.792 0.982 0.132
F 0.184 0.223 0.881
F 0.516 0.300 0.772
F 0.580 0.811 0.777
F 0.132 0.667 0.229
F 0.713 0.005 0.480
F 0.378 0.799 0.397
F 0.679 0.480 0.474
F 0.484 0.033 0.317
F 0.293 0.923 0.127
F 0.410 0.656 0.065
F 0.072 0.409 0.779
F 0.552 0.356 0.961
F 0.029 0.913 0.773
F 0.631 0.785 0.229
F 0.934 0.129 0.659
V has 6 F at 1.69–1.98 Å; Co has 5 or 6 F at 1.71–1.99 Å.
Volume 13.33 Å³/atom. Energy +0.4 meV/atom.
By those neighbours, no two V share an anion; the Co polyhedra share corners with one another and form sheets. All the bonds between cations and anions together form sheets.

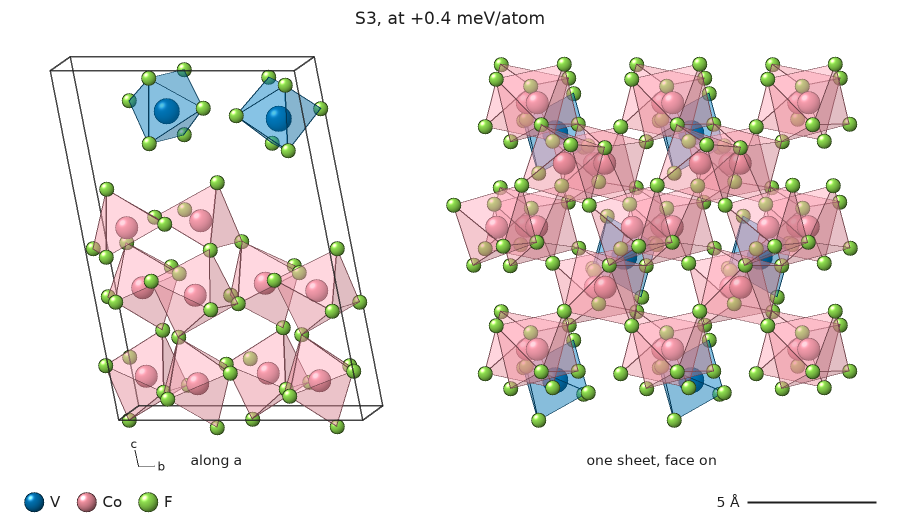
S3, at +0.4 meV/atom, seen along a (left) and as one sheet, face on (right), with its conventional cell outlined. Polyhedra are drawn round V and Co.

S4, with 52 atoms in the cell that was calculated:
P1; a 5.260, b 9.737, c 13.876, α 101.1, β 96.0, γ 90.3
V 0.170 0.880 0.852
V 0.204 0.378 0.852
Co 0.679 0.633 0.361
Co 0.029 0.311 0.089
Co 0.927 0.439 0.549
Co 0.172 0.385 0.349
Co 0.526 0.060 0.089
Co 0.671 0.127 0.349
Co 0.033 0.812 0.096
Co 0.427 0.181 0.551
Co 0.178 0.885 0.361
Co 0.530 0.563 0.096
F 0.368 0.232 0.396
F 0.968 0.532 0.315
F 0.743 0.576 0.482
F 0.334 0.209 0.064
F 0.231 0.474 0.131
F 0.998 0.836 0.962
F 0.920 0.800 0.775
F 0.395 0.427 0.773
F 0.599 0.166 0.226
F 0.615 0.356 0.569
F 0.869 0.306 0.398
F 0.007 0.545 0.661
F 0.473 0.463 0.319
F 0.731 0.416 0.122
F 0.826 0.150 0.056
F 0.345 0.734 0.861
F 0.440 0.966 0.957
F 0.037 0.530 0.874
F 0.089 0.278 0.225
F 0.116 0.276 0.569
F 0.387 0.740 0.397
F 0.971 0.032 0.320
F 0.706 0.101 0.479
F 0.334 0.711 0.068
F 0.231 0.978 0.130
F 0.002 0.337 0.957
F 0.977 0.288 0.767
F 0.338 0.930 0.766
F 0.602 0.662 0.230
F 0.243 0.008 0.483
F 0.889 0.798 0.399
F 0.209 0.482 0.478
F 0.468 0.960 0.315
F 0.730 0.920 0.123
F 0.828 0.651 0.061
F 0.374 0.234 0.872
F 0.446 0.471 0.962
F 0.025 0.039 0.883
F 0.092 0.785 0.230
F 0.500 0.138 0.664
V has 6 F at 1.69–1.99 Å; Co has 5 or 6 F at 1.71–2.00 Å.
Volume 13.34 Å³/atom. Energy +2.3 meV/atom.
By those neighbours, no two V share an anion; the Co polyhedra share corners with one another and form sheets. All the bonds between cations and anions together form sheets.

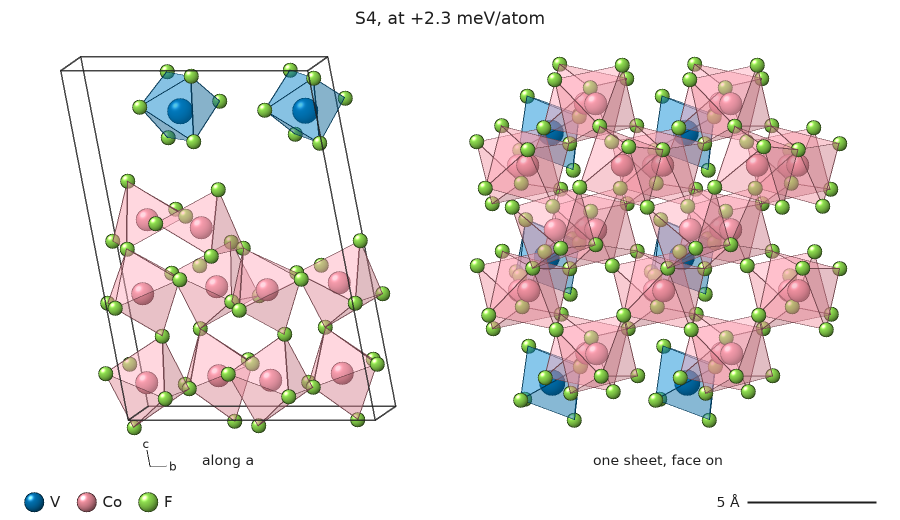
S4, at +2.3 meV/atom, seen along a (left) and as one sheet, face on (right), with its conventional cell outlined. Polyhedra are drawn round V and Co.

S5, with 52 atoms in the cell that was calculated:
P1; a 5.287, b 9.663, c 13.960, α 79.6, β 81.5, γ 90.0
V 0.374 0.687 0.854
V 0.870 0.186 0.855
Co 0.448 0.436 0.351
Co 0.065 0.748 0.097
Co 0.167 0.127 0.552
Co 0.938 0.679 0.364
Co 0.564 0.999 0.098
Co 0.438 0.931 0.364
Co 0.061 0.251 0.088
Co 0.665 0.386 0.554
Co 0.947 0.180 0.351
Co 0.560 0.502 0.089
F 0.725 0.825 0.401
F 0.149 0.529 0.326
F 0.857 0.559 0.486
F 0.884 0.909 0.067
F 0.745 0.642 0.124
F 0.502 0.845 0.868
F 0.621 0.654 0.770
F 0.612 0.099 0.965
F 0.532 0.902 0.232
F 0.476 0.211 0.571
F 0.225 0.766 0.401
F 0.076 0.022 0.664
F 0.654 0.602 0.319
F 0.243 0.586 0.131
F 0.384 0.855 0.067
F 0.174 0.757 0.775
F 0.114 0.717 0.964
F 0.005 0.023 0.871
F 0.032 0.775 0.233
F 0.975 0.292 0.570
F 0.744 0.333 0.397
F 0.154 0.031 0.318
F 0.897 0.085 0.480
F 0.881 0.413 0.057
F 0.744 0.145 0.130
F 0.112 0.266 0.769
F 0.670 0.153 0.777
F 0.238 0.520 0.878
F 0.536 0.398 0.226
F 0.359 0.988 0.486
F 0.244 0.259 0.398
F 0.398 0.464 0.481
F 0.649 0.100 0.325
F 0.245 0.093 0.124
F 0.382 0.357 0.057
F 0.731 0.340 0.879
F 0.071 0.214 0.959
F 0.573 0.609 0.959
F 0.037 0.283 0.225
F 0.579 0.432 0.667
V has 6 F at 1.69–1.98 Å; Co has 5 or 6 F at 1.71–1.99 Å.
Volume 13.34 Å³/atom. Energy +2.9 meV/atom.
By those neighbours, no two V share an anion; the Co polyhedra share corners with one another and form sheets. All the bonds between cations and anions together form sheets.

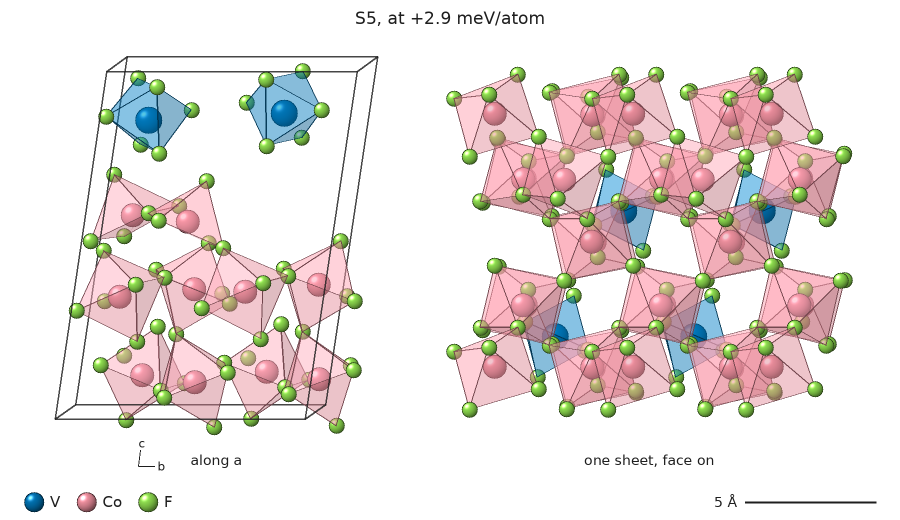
S5, at +2.9 meV/atom, seen along a (left) and as one sheet, face on (right), with its conventional cell outlined. Polyhedra are drawn round V and Co.

S6, with 52 atoms in the cell that was calculated:
P1; a 5.286, b 9.665, c 13.912, α 99.7, β 98.0, γ 90.0
V 0.492 0.230 0.151
V 0.985 0.713 0.150
Co 0.052 0.978 0.653
Co 0.660 0.287 0.909
Co 0.778 0.671 0.452
Co 0.545 0.222 0.642
Co 0.160 0.537 0.909
Co 0.045 0.473 0.642
Co 0.667 0.788 0.915
Co 0.280 0.931 0.452
Co 0.552 0.721 0.652
Co 0.168 0.041 0.916
F 0.833 0.308 0.605
F 0.258 0.145 0.685
F 0.505 0.628 0.523
F 0.978 0.392 0.942
F 0.848 0.127 0.880
F 0.714 0.750 0.045
F 0.302 0.203 0.235
F 0.792 0.786 0.232
F 0.137 0.443 0.774
F 0.589 0.837 0.434
F 0.333 0.369 0.605
F 0.692 0.567 0.340
F 0.754 0.072 0.681
F 0.343 0.180 0.875
F 0.478 0.448 0.942
F 0.349 0.383 0.127
F 0.170 0.636 0.041
F 0.841 0.549 0.126
F 0.637 0.317 0.774
F 0.087 0.757 0.433
F 0.850 0.802 0.606
F 0.254 0.641 0.681
F 0.470 0.103 0.519
F 0.987 0.895 0.944
F 0.843 0.629 0.875
F 0.672 0.250 0.040
F 0.117 0.869 0.134
F 0.746 0.306 0.230
F 0.138 0.939 0.777
F 0.006 0.009 0.523
F 0.350 0.875 0.605
F 0.969 0.532 0.519
F 0.757 0.571 0.685
F 0.347 0.684 0.880
F 0.487 0.948 0.944
F 0.231 0.674 0.233
F 0.217 0.142 0.046
F 0.614 0.063 0.137
F 0.637 0.822 0.777
F 0.193 0.979 0.340
V has 6 F at 1.69–1.99 Å; Co has 5 or 6 F at 1.71–1.99 Å.
Volume 13.34 Å³/atom. Energy +3.4 meV/atom.
By those neighbours, no two V share an anion; the Co polyhedra share corners with one another and form sheets. All the bonds between cations and anions together form sheets.

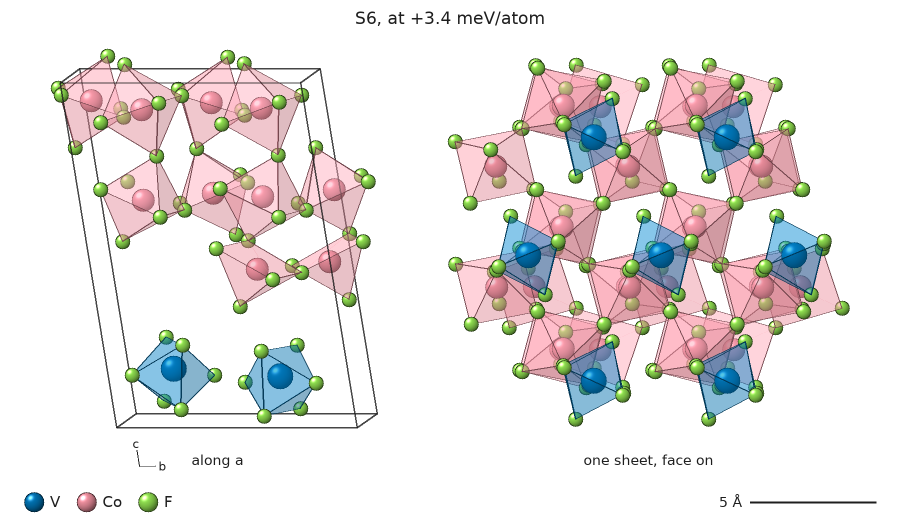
S6, at +3.4 meV/atom, seen along a (left) and as one sheet, face on (right), with its conventional cell outlined. Polyhedra are drawn round V and Co.

S7, with 52 atoms in the cell that was calculated:
P1; a 5.283, b 9.669, c 13.958, α 80.0, β 85.9, γ 90.0
V 0.576 0.768 0.144
V 0.069 0.286 0.145
Co 0.917 0.024 0.651
Co 0.357 0.714 0.905
Co 0.154 0.331 0.453
Co 0.422 0.781 0.640
Co 0.857 0.464 0.905
Co 0.923 0.529 0.641
Co 0.350 0.213 0.911
Co 0.655 0.071 0.451
Co 0.418 0.281 0.651
Co 0.850 0.961 0.911
F 0.128 0.694 0.604
F 0.717 0.858 0.683
F 0.441 0.374 0.523
F 0.045 0.608 0.937
F 0.164 0.874 0.876
F 0.324 0.248 0.041
F 0.784 0.794 0.227
F 0.271 0.212 0.227
F 0.855 0.559 0.772
F 0.341 0.165 0.436
F 0.628 0.634 0.604
F 0.220 0.433 0.342
F 0.220 0.930 0.678
F 0.668 0.821 0.871
F 0.544 0.553 0.937
F 0.714 0.616 0.118
F 0.869 0.363 0.036
F 0.215 0.449 0.120
F 0.355 0.685 0.771
F 0.841 0.246 0.435
F 0.110 0.201 0.605
F 0.721 0.361 0.679
F 0.477 0.900 0.518
F 0.035 0.106 0.940
F 0.167 0.372 0.872
F 0.371 0.750 0.035
F 0.935 0.130 0.129
F 0.341 0.689 0.223
F 0.855 0.063 0.774
F 0.939 0.994 0.523
F 0.610 0.127 0.606
F 0.976 0.470 0.519
F 0.218 0.431 0.683
F 0.664 0.317 0.877
F 0.536 0.053 0.940
F 0.834 0.327 0.223
F 0.828 0.859 0.040
F 0.447 0.934 0.132
F 0.354 0.179 0.775
F 0.723 0.027 0.339
V has 6 F at 1.69–1.99 Å; Co has 5 or 6 F at 1.71–1.99 Å.
Volume 13.47 Å³/atom. Energy +3.6 meV/atom.
By those neighbours, no two V share an anion; the Co polyhedra share corners with one another and form sheets. All the bonds between cations and anions together form sheets.

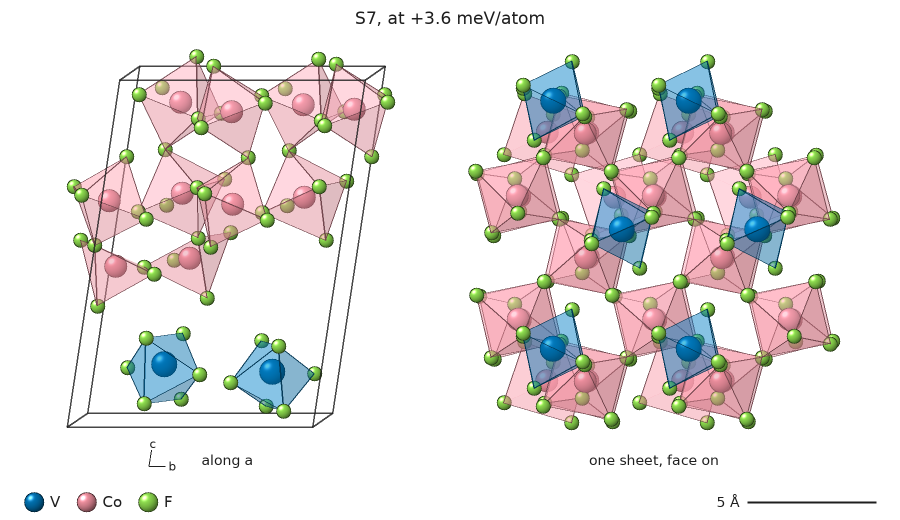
S7, at +3.6 meV/atom, seen along a (left) and as one sheet, face on (right), with its conventional cell outlined. Polyhedra are drawn round V and Co.

S8, with 52 atoms in the cell that was calculated:
P1; a 5.262, b 9.782, c 13.980, α 79.4, β 84.4, γ 89.7
V 0.695 0.884 0.136
V 0.673 0.388 0.138
Co 0.562 0.635 0.630
Co 0.970 0.315 0.903
Co 0.804 0.439 0.443
Co 0.055 0.386 0.642
Co 0.474 0.065 0.902
Co 0.554 0.130 0.642
Co 0.971 0.817 0.895
Co 0.305 0.181 0.443
Co 0.063 0.888 0.629
Co 0.475 0.568 0.896
F 0.750 0.306 0.597
F 0.356 0.467 0.669
F 0.085 0.480 0.513
F 0.653 0.213 0.927
F 0.791 0.476 0.865
F 0.929 0.842 0.028
F 0.898 0.801 0.214
F 0.445 0.442 0.216
F 0.478 0.166 0.766
F 0.990 0.274 0.426
F 0.250 0.233 0.596
F 0.874 0.538 0.329
F 0.854 0.535 0.674
F 0.285 0.421 0.872
F 0.156 0.156 0.934
F 0.526 0.740 0.123
F 0.485 0.973 0.033
F 0.855 0.538 0.114
F 0.988 0.286 0.767
F 0.491 0.355 0.427
F 0.772 0.799 0.595
F 0.353 0.964 0.674
F 0.126 0.008 0.508
F 0.655 0.716 0.921
F 0.788 0.981 0.863
F 0.927 0.341 0.034
F 0.853 0.298 0.222
F 0.477 0.932 0.221
F 0.481 0.661 0.761
F 0.587 0.103 0.513
F 0.272 0.743 0.593
F 0.624 0.578 0.509
F 0.857 0.035 0.668
F 0.286 0.925 0.871
F 0.159 0.658 0.928
F 0.507 0.246 0.119
F 0.488 0.481 0.029
F 0.858 0.041 0.110
F 0.991 0.792 0.761
F 0.383 0.142 0.329
V has 6 F at 1.69–1.98 Å; Co has 5 or 6 F at 1.71–1.99 Å.
Volume 13.54 Å³/atom. Energy +4.8 meV/atom.
By those neighbours, no two V share an anion; the Co polyhedra share corners with one another and form sheets. All the bonds between cations and anions together form sheets.

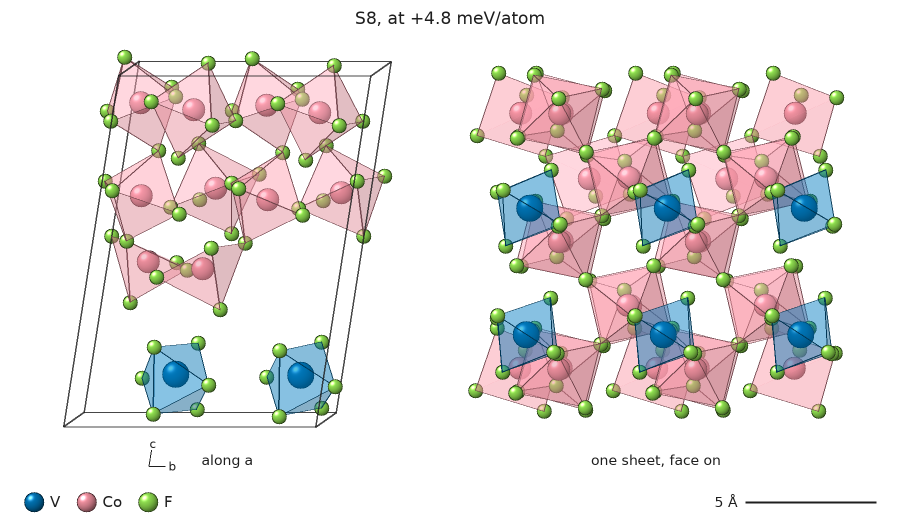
S8, at +4.8 meV/atom, seen along a (left) and as one sheet, face on (right), with its conventional cell outlined. Polyhedra are drawn round V and Co.

S9, with 26 atoms in the cell that was calculated:
P1; a 4.874, b 5.302, c 12.071, α 79.6, β 89.6, γ 89.5
V 0.573 0.739 0.591
Co 0.532 0.113 0.994
Co 0.535 0.929 0.290
Co 0.039 0.616 0.008
Co 0.042 0.417 0.311
Co 0.057 0.395 0.784
F 0.404 0.833 0.456
F 0.225 0.128 0.260
F 0.831 0.719 0.334
F 0.254 0.541 0.651
F 0.912 0.506 0.150
F 0.858 0.328 0.944
F 0.383 0.217 0.850
F 0.215 0.911 0.037
F 0.858 0.906 0.546
F 0.406 0.977 0.644
F 0.733 0.624 0.729
F 0.342 0.644 0.255
F 0.716 0.211 0.334
F 0.903 0.134 0.747
F 0.361 0.402 0.039
F 0.160 0.672 0.856
F 0.721 0.824 0.959
F 0.675 0.024 0.140
F 0.163 0.341 0.446
F 0.670 0.455 0.552
V has 6 F at 1.69–1.95 Å; Co has 5 or 6 F at 1.71–2.07 Å (uncounted ones from 2.12).
Volume 11.80 Å³/atom. Energy +6.6 meV/atom.
By those neighbours, no two V share an anion; the Co polyhedra share corners with one another and form sheets. All the bonds between cations and anions together form a three-dimensional network.

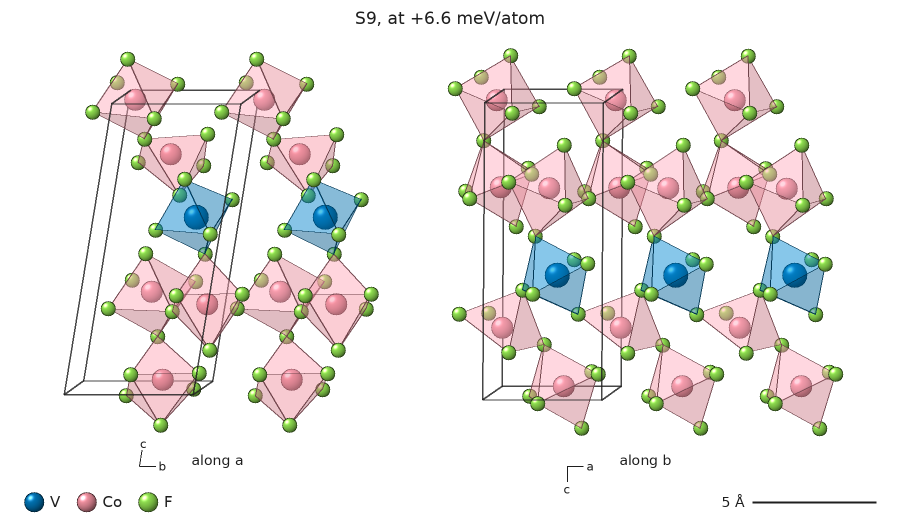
S9, at +6.6 meV/atom, seen along a (left) and along b (right), with its conventional cell outlined. Polyhedra are drawn round V and Co.

S10, with 52 atoms in the cell that was calculated:
P1; a 5.255, b 9.621, c 14.116, α 79.9, β 80.1, γ 90.0
V 0.406 0.114 0.126
V 0.915 0.607 0.127
Co 0.818 0.356 0.631
Co 0.499 0.173 0.369
Co 0.904 0.544 0.828
Co 0.318 0.104 0.631
Co 0.999 0.422 0.370
Co 0.821 0.863 0.613
Co 0.512 0.676 0.355
Co 0.404 0.816 0.829
Co 0.321 0.607 0.613
Co 0.012 0.927 0.356
F 0.034 0.521 0.580
F 0.597 0.193 0.672
F 0.250 0.972 0.751
F 0.299 0.511 0.396
F 0.795 0.571 0.401
F 0.568 0.140 0.236
F 0.674 0.181 0.047
F 0.222 0.083 0.044
F 0.908 0.319 0.502
F 0.589 0.642 0.845
F 0.096 0.247 0.672
F 0.392 0.871 0.938
F 0.532 0.456 0.588
F 0.704 0.336 0.336
F 0.203 0.277 0.337
F 0.515 0.944 0.149
F 0.112 0.037 0.231
F 0.024 0.765 0.149
F 0.408 0.207 0.502
F 0.749 0.428 0.751
F 0.031 0.027 0.589
F 0.592 0.699 0.652
F 0.214 0.513 0.744
F 0.295 0.008 0.401
F 0.797 0.070 0.396
F 0.617 0.633 0.230
F 0.742 0.684 0.041
F 0.186 0.577 0.050
F 0.915 0.824 0.486
F 0.714 0.889 0.745
F 0.091 0.750 0.652
F 0.898 0.432 0.936
F 0.534 0.965 0.581
F 0.724 0.841 0.321
F 0.224 0.780 0.321
F 0.769 0.443 0.141
F 0.072 0.524 0.237
F 0.269 0.274 0.140
F 0.415 0.711 0.486
F 0.089 0.709 0.846
V has 6 F at 1.69–1.99 Å; Co has 5 or 6 F at 1.70–1.96 Å.
Volume 13.30 Å³/atom. Energy +6.7 meV/atom.
By those neighbours, no two V share an anion; the Co polyhedra share corners with one another and form sheets. All the bonds between cations and anions together form sheets.

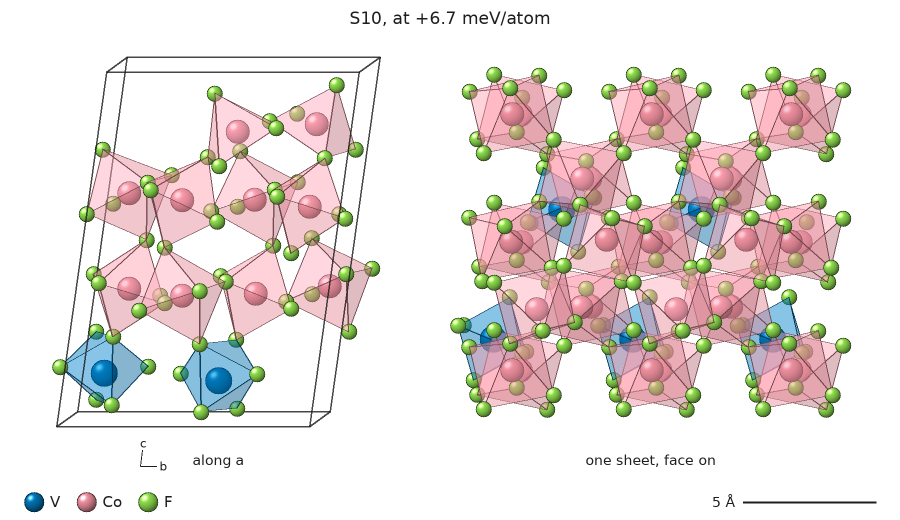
S10, at +6.7 meV/atom, seen along a (left) and as one sheet, face on (right), with its conventional cell outlined. Polyhedra are drawn round V and Co.

S11, with 52 atoms in the cell that was calculated:
P1; a 5.261, b 9.612, c 14.151, α 99.4, β 100.7, γ 90.0
V 0.352 0.770 0.854
V 0.841 0.293 0.854
Co 0.420 0.020 0.342
Co 0.726 0.714 0.095
Co 0.344 0.337 0.555
Co 0.922 0.779 0.357
Co 0.226 0.465 0.094
Co 0.422 0.526 0.357
Co 0.726 0.213 0.086
Co 0.845 0.064 0.555
Co 0.920 0.277 0.342
Co 0.226 0.960 0.085
F 0.144 0.636 0.397
F 0.705 0.918 0.308
F 0.706 0.427 0.315
F 0.018 0.611 0.060
F 0.937 0.876 0.124
F 0.657 0.256 0.958
F 0.087 0.791 0.770
F 0.572 0.225 0.774
F 0.327 0.564 0.226
F 0.158 0.172 0.573
F 0.644 0.688 0.397
F 0.359 0.449 0.663
F 0.207 0.858 0.315
F 0.435 0.818 0.129
F 0.518 0.551 0.060
F 0.235 0.614 0.878
F 0.120 0.363 0.963
F 0.724 0.460 0.879
F 0.827 0.677 0.227
F 0.658 0.237 0.573
F 0.030 0.371 0.473
F 0.821 0.174 0.217
F 0.995 0.910 0.477
F 0.016 0.106 0.053
F 0.935 0.376 0.128
F 0.625 0.755 0.965
F 0.977 0.132 0.866
F 0.546 0.697 0.778
F 0.321 0.063 0.217
F 0.531 0.990 0.472
F 0.653 0.183 0.382
F 0.495 0.453 0.477
F 0.204 0.363 0.308
F 0.435 0.316 0.123
F 0.517 0.051 0.053
F 0.017 0.331 0.772
F 0.160 0.855 0.957
F 0.475 0.939 0.866
F 0.153 0.135 0.382
F 0.857 0.006 0.664
V has 6 F at 1.69–1.99 Å; Co has 5 or 6 F at 1.70–1.96 Å.
Volume 13.34 Å³/atom. Energy +7.6 meV/atom.
By those neighbours, no two V share an anion; the Co polyhedra share corners with one another and form sheets. All the bonds between cations and anions together form sheets.

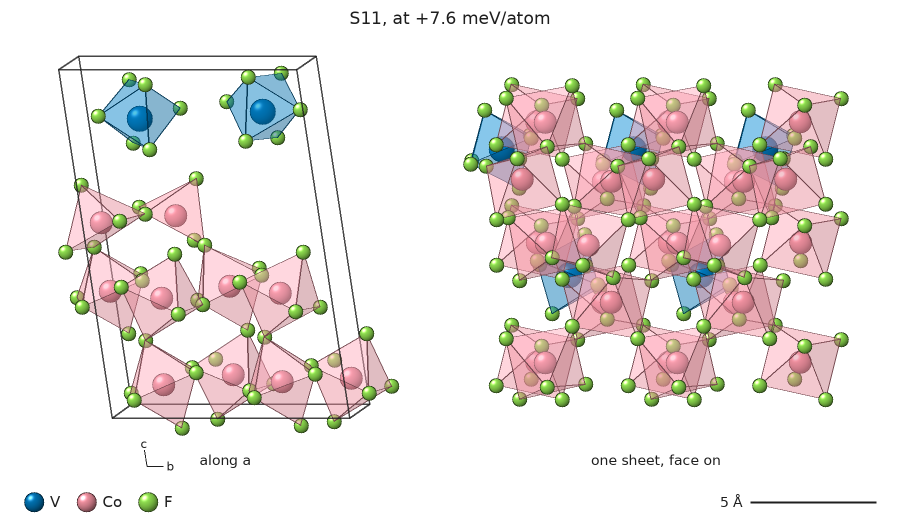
S11, at +7.6 meV/atom, seen along a (left) and as one sheet, face on (right), with its conventional cell outlined. Polyhedra are drawn round V and Co.

S12, with 52 atoms in the cell that was calculated:
P1; a 5.261, b 9.616, c 14.119, α 80.4, β 84.5, γ 90.0
V 0.207 0.307 0.139
V 0.698 0.832 0.139
Co 0.495 0.562 0.656
Co 0.003 0.254 0.901
Co 0.731 0.878 0.446
Co 0.004 0.320 0.642
Co 0.503 0.006 0.901
Co 0.504 0.067 0.642
Co 0.996 0.754 0.911
Co 0.232 0.605 0.444
Co 0.996 0.819 0.657
Co 0.496 0.501 0.910
F 0.812 0.178 0.602
F 0.185 0.460 0.689
F 0.483 0.532 0.527
F 0.686 0.151 0.936
F 0.815 0.417 0.872
F 0.341 0.153 0.113
F 0.414 0.329 0.221
F 0.507 0.903 0.031
F 0.501 0.106 0.771
F 0.931 0.713 0.429
F 0.312 0.229 0.602
F 0.797 0.988 0.339
F 0.689 0.399 0.683
F 0.320 0.359 0.868
F 0.185 0.092 0.935
F 0.964 0.230 0.217
F 0.010 0.294 0.031
F 0.838 0.998 0.115
F 0.001 0.219 0.771
F 0.432 0.778 0.428
F 0.792 0.676 0.617
F 0.189 0.968 0.684
F 0.522 0.994 0.523
F 0.681 0.647 0.942
F 0.819 0.917 0.868
F 0.899 0.764 0.222
F 0.453 0.872 0.217
F 0.086 0.475 0.130
F 0.499 0.604 0.780
F 0.983 0.912 0.528
F 0.292 0.724 0.617
F 0.023 0.451 0.522
F 0.685 0.904 0.690
F 0.314 0.857 0.873
F 0.181 0.592 0.943
F 0.574 0.671 0.128
F 0.964 0.795 0.038
F 0.470 0.396 0.036
F 0.000 0.715 0.781
F 0.299 0.550 0.336
V has 6 F at 1.69–1.99 Å; Co has 5 or 6 F at 1.70–1.96 Å.
Volume 13.48 Å³/atom. Energy +7.9 meV/atom.
By those neighbours, no two V share an anion; the Co polyhedra share corners with one another and form sheets. All the bonds between cations and anions together form sheets.

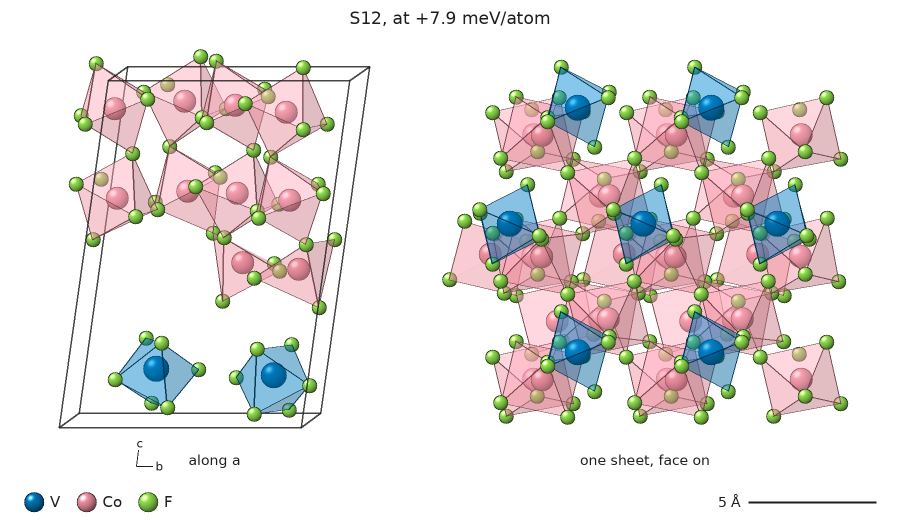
S12, at +7.9 meV/atom, seen along a (left) and as one sheet, face on (right), with its conventional cell outlined. Polyhedra are drawn round V and Co.

S13, with 52 atoms in the cell that was calculated:
P1; a 5.225, b 9.755, c 14.187, α 80.1, β 79.8, γ 89.7
V 0.075 0.123 0.857
V 0.117 0.619 0.856
Co 0.019 0.366 0.361
Co 0.712 0.683 0.087
Co 0.098 0.556 0.556
Co 0.522 0.615 0.344
Co 0.210 0.934 0.088
Co 0.022 0.872 0.345
Co 0.706 0.181 0.100
Co 0.595 0.826 0.558
Co 0.518 0.112 0.362
Co 0.203 0.429 0.099
F 0.292 0.758 0.383
F 0.733 0.465 0.319
F 0.414 0.524 0.475
F 0.423 0.788 0.053
F 0.502 0.521 0.122
F 0.266 0.029 0.959
F 0.242 0.265 0.875
F 0.928 0.471 0.869
F 0.124 0.835 0.218
F 0.281 0.720 0.573
F 0.795 0.709 0.381
F 0.092 0.448 0.665
F 0.236 0.528 0.312
F 0.998 0.579 0.130
F 0.913 0.847 0.062
F 0.818 0.158 0.966
F 0.908 0.966 0.876
F 0.264 0.522 0.965
F 0.611 0.716 0.218
F 0.780 0.652 0.573
F 0.296 0.255 0.401
F 0.735 0.973 0.312
F 0.447 0.983 0.481
F 0.413 0.285 0.064
F 0.502 0.019 0.123
F 0.261 0.763 0.882
F 0.378 0.572 0.780
F 0.891 0.210 0.781
F 0.115 0.331 0.231
F 0.909 0.896 0.476
F 0.797 0.204 0.399
F 0.948 0.438 0.480
F 0.232 0.033 0.320
F 0.001 0.079 0.130
F 0.904 0.344 0.070
F 0.966 0.711 0.770
F 0.827 0.657 0.959
F 0.318 0.079 0.772
F 0.606 0.212 0.232
F 0.578 0.878 0.668
V has 6 F at 1.69–2.00 Å; Co has 5 or 6 F at 1.70–1.97 Å.
Volume 13.48 Å³/atom. Energy +9.3 meV/atom.
By those neighbours, no two V share an anion; the Co polyhedra share corners with one another and form sheets. All the bonds between cations and anions together form sheets.

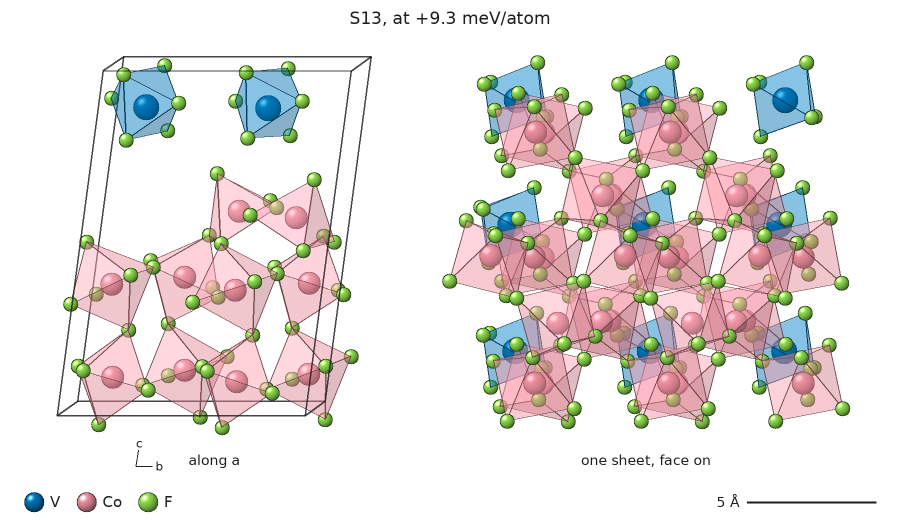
S13, at +9.3 meV/atom, seen along a (left) and as one sheet, face on (right), with its conventional cell outlined. Polyhedra are drawn round V and Co.

S14, with 52 atoms in the cell that was calculated:
P1; a 5.252, b 9.677, c 14.066, α 80.1, β 82.5, γ 90.0
V 0.475 0.120 0.854
V 0.963 0.611 0.855
Co 0.995 0.367 0.361
Co 0.597 0.684 0.083
Co 0.750 0.555 0.558
Co 0.506 0.617 0.343
Co 0.097 0.936 0.082
Co 0.006 0.873 0.342
Co 0.586 0.181 0.097
Co 0.251 0.827 0.557
Co 0.495 0.114 0.361
Co 0.086 0.431 0.097
F 0.200 0.709 0.380
F 0.819 0.529 0.314
F 0.963 0.437 0.482
F 0.304 0.788 0.050
F 0.386 0.522 0.122
F 0.186 0.042 0.957
F 0.330 0.277 0.866
F 0.817 0.448 0.869
F 0.020 0.838 0.215
F 0.053 0.652 0.574
F 0.700 0.762 0.379
F 0.668 0.447 0.667
F 0.316 0.466 0.320
F 0.887 0.581 0.124
F 0.804 0.848 0.050
F 0.643 0.150 0.964
F 0.586 0.951 0.879
F 0.138 0.527 0.963
F 0.519 0.717 0.215
F 0.554 0.722 0.573
F 0.183 0.205 0.400
F 0.816 0.035 0.320
F 0.006 0.896 0.474
F 0.286 0.285 0.065
F 0.387 0.018 0.125
F 0.083 0.766 0.878
F 0.218 0.580 0.775
F 0.293 0.086 0.769
F 0.014 0.334 0.230
F 0.319 0.975 0.314
F 0.464 0.984 0.482
F 0.506 0.527 0.475
F 0.513 0.212 0.230
F 0.887 0.078 0.122
F 0.786 0.343 0.066
F 0.774 0.689 0.772
F 0.682 0.640 0.958
F 0.739 0.186 0.778
F 0.683 0.256 0.400
F 0.170 0.881 0.666
V has 6 F at 1.69–2.00 Å; Co has 5 or 6 F at 1.70–1.96 Å.
Volume 13.42 Å³/atom. Energy +9.4 meV/atom.
By those neighbours, no two V share an anion; the Co polyhedra share corners with one another and form sheets. All the bonds between cations and anions together form sheets.

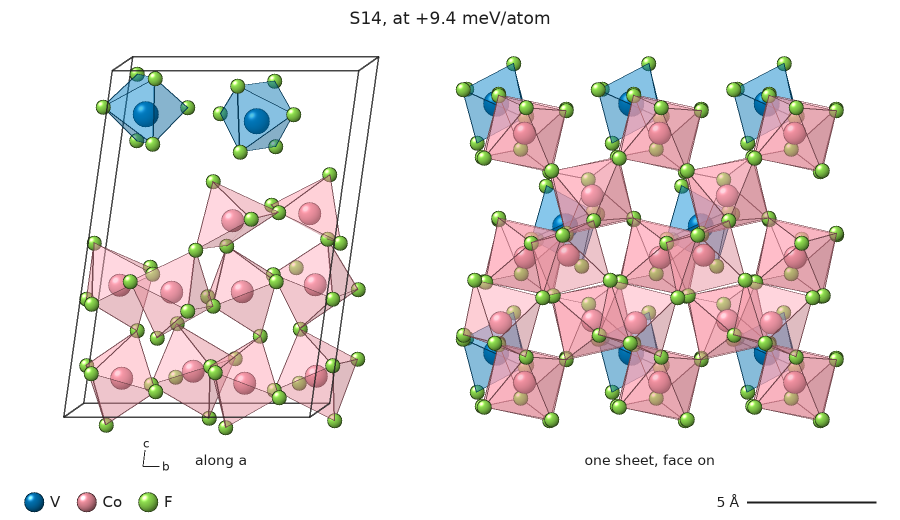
S14, at +9.4 meV/atom, seen along a (left) and as one sheet, face on (right), with its conventional cell outlined. Polyhedra are drawn round V and Co.

S15, with 52 atoms in the cell that was calculated:
P1; a 5.222, b 9.760, c 14.175, α 79.3, β 84.1, γ 89.7
V 0.563 0.881 0.141
V 0.523 0.386 0.142
Co 0.343 0.632 0.641
Co 0.828 0.313 0.912
Co 0.567 0.446 0.446
Co 0.834 0.383 0.657
Co 0.330 0.062 0.912
Co 0.334 0.126 0.657
Co 0.830 0.815 0.900
Co 0.070 0.176 0.445
Co 0.844 0.886 0.640
Co 0.334 0.566 0.901
F 0.635 0.239 0.621
F 0.025 0.532 0.682
F 0.820 0.475 0.527
F 0.512 0.212 0.939
F 0.652 0.480 0.870
F 0.790 0.839 0.033
F 0.773 0.800 0.216
F 0.288 0.438 0.218
F 0.328 0.162 0.782
F 0.763 0.281 0.431
F 0.135 0.290 0.619
F 0.635 0.554 0.337
F 0.522 0.467 0.690
F 0.147 0.416 0.878
F 0.016 0.148 0.946
F 0.388 0.736 0.132
F 0.346 0.967 0.039
F 0.710 0.535 0.121
F 0.841 0.281 0.783
F 0.263 0.350 0.430
F 0.651 0.744 0.603
F 0.022 0.023 0.689
F 0.864 0.018 0.521
F 0.510 0.715 0.929
F 0.648 0.981 0.869
F 0.787 0.340 0.040
F 0.700 0.296 0.226
F 0.347 0.930 0.226
F 0.333 0.665 0.769
F 0.323 0.104 0.527
F 0.151 0.795 0.601
F 0.361 0.564 0.522
F 0.525 0.963 0.682
F 0.147 0.917 0.877
F 0.013 0.652 0.935
F 0.363 0.240 0.124
F 0.347 0.477 0.034
F 0.722 0.040 0.113
F 0.841 0.784 0.770
F 0.145 0.129 0.336
V has 6 F at 1.69–2.00 Å; Co has 5 or 6 F at 1.70–1.96 Å.
Volume 13.57 Å³/atom. Energy +9.4 meV/atom.
By those neighbours, no two V share an anion; the Co polyhedra share corners with one another and form sheets. All the bonds between cations and anions together form sheets.

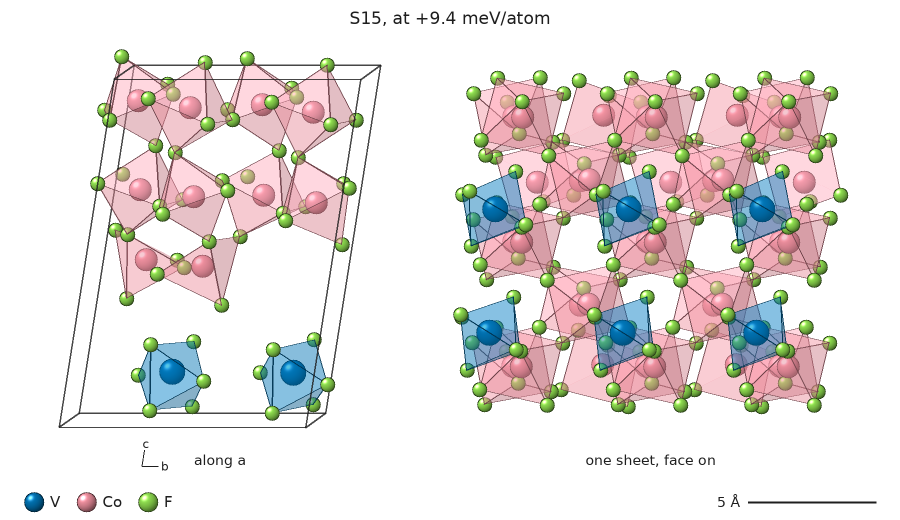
S15, at +9.4 meV/atom, seen along a (left) and as one sheet, face on (right), with its conventional cell outlined. Polyhedra are drawn round V and Co.

S16, with 52 atoms in the cell that was calculated:
P1; a 5.223, b 9.769, c 14.206, α 79.7, β 81.9, γ 89.7
V 0.521 0.884 0.137
V 0.493 0.393 0.139
Co 0.360 0.633 0.638
Co 0.816 0.316 0.910
Co 0.605 0.445 0.442
Co 0.849 0.384 0.654
Co 0.319 0.065 0.908
Co 0.350 0.127 0.653
Co 0.820 0.818 0.897
Co 0.107 0.176 0.442
Co 0.861 0.886 0.637
Co 0.323 0.569 0.899
F 0.654 0.240 0.618
F 0.038 0.533 0.679
F 0.849 0.475 0.524
F 0.497 0.215 0.936
F 0.644 0.482 0.868
F 0.766 0.844 0.029
F 0.719 0.802 0.213
F 0.256 0.447 0.218
F 0.331 0.165 0.779
F 0.802 0.280 0.427
F 0.152 0.290 0.616
F 0.683 0.551 0.333
F 0.534 0.468 0.686
F 0.139 0.419 0.876
F 0.000 0.152 0.943
F 0.352 0.738 0.125
F 0.318 0.971 0.035
F 0.684 0.541 0.117
F 0.843 0.283 0.780
F 0.302 0.349 0.427
F 0.672 0.744 0.599
F 0.036 0.024 0.685
F 0.894 0.018 0.518
F 0.497 0.719 0.925
F 0.641 0.984 0.866
F 0.764 0.344 0.038
F 0.665 0.304 0.223
F 0.290 0.929 0.222
F 0.337 0.666 0.766
F 0.352 0.103 0.523
F 0.172 0.796 0.597
F 0.391 0.564 0.519
F 0.539 0.964 0.678
F 0.138 0.921 0.873
F 0.000 0.656 0.932
F 0.331 0.248 0.123
F 0.325 0.483 0.032
F 0.681 0.043 0.113
F 0.845 0.786 0.766
F 0.192 0.129 0.332
V has 6 F at 1.69–2.00 Å; Co has 5 or 6 F at 1.70–1.97 Å.
Volume 13.57 Å³/atom. Energy +9.5 meV/atom.
By those neighbours, no two V share an anion; the Co polyhedra share corners with one another and form sheets. All the bonds between cations and anions together form sheets.

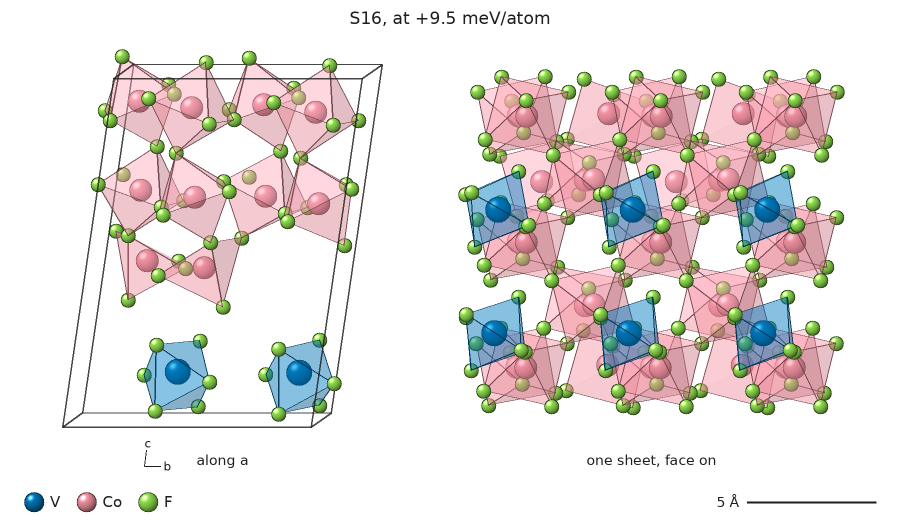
S16, at +9.5 meV/atom, seen along a (left) and as one sheet, face on (right), with its conventional cell outlined. Polyhedra are drawn round V and Co.

S17, with 52 atoms in the cell that was calculated:
P1; a 5.239, b 8.668, c 15.225, α 74.2, β 87.3, γ 87.1
V 0.624 0.739 0.558
V 0.124 0.237 0.560
Co 0.096 0.821 0.712
Co 0.482 0.480 0.292
Co 0.070 0.409 0.851
Co 0.527 0.090 0.134
Co 0.533 0.504 0.990
Co 0.592 0.322 0.712
Co 0.003 0.198 0.274
Co 0.575 0.909 0.853
Co 0.999 0.598 0.128
Co 0.043 0.009 0.992
F 0.141 0.439 0.539
F 0.829 0.718 0.473
F 0.414 0.738 0.664
F 0.352 0.745 0.502
F 0.730 0.095 0.023
F 0.856 0.423 0.950
F 0.372 0.397 0.915
F 0.062 0.187 0.881
F 0.222 0.116 0.054
F 0.523 0.324 0.090
F 0.119 0.014 0.606
F 0.907 0.721 0.636
F 0.183 0.354 0.320
F 0.479 0.544 0.390
F 0.323 0.125 0.234
F 0.276 0.408 0.742
F 0.079 0.638 0.810
F 0.778 0.430 0.773
F 0.783 0.592 0.232
F 0.502 0.885 0.164
F 0.641 0.941 0.539
F 0.343 0.210 0.480
F 0.913 0.237 0.664
F 0.861 0.243 0.499
F 0.215 0.588 0.021
F 0.360 0.919 0.952
F 0.875 0.901 0.918
F 0.561 0.685 0.883
F 0.707 0.618 0.055
F 0.011 0.822 0.092
F 0.621 0.516 0.604
F 0.407 0.219 0.639
F 0.995 0.053 0.378
F 0.003 0.376 0.160
F 0.674 0.292 0.304
F 0.782 0.905 0.745
F 0.579 0.139 0.811
F 0.284 0.927 0.775
F 0.828 0.092 0.201
F 0.308 0.595 0.190
V has 6 F at 1.68–1.93 Å; Co has 5 or 6 F at 1.72–2.02 Å.
Volume 12.77 Å³/atom. Energy +9.6 meV/atom.
By those neighbours, no two V share an anion; the Co polyhedra share corners with one another and form sheets. All the bonds between cations and anions together form sheets.

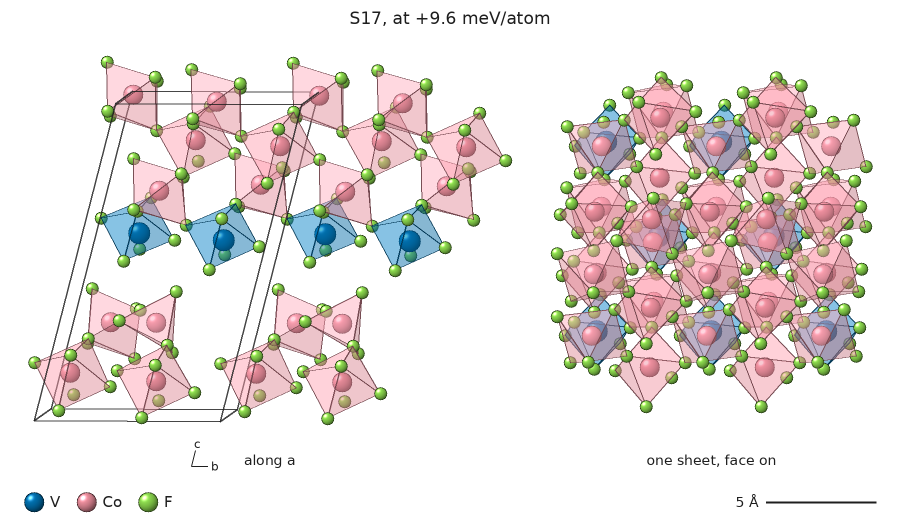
S17, at +9.6 meV/atom, seen along a (left) and as one sheet, face on (right), with its conventional cell outlined. Polyhedra are drawn round V and Co.

S18, with 52 atoms in the cell that was calculated:
P1; a 5.249, b 9.684, c 14.120, α 100.1, β 92.8, γ 90.0
V 0.414 0.771 0.856
V 0.908 0.279 0.856
Co 0.766 0.021 0.340
Co 0.240 0.712 0.096
Co 0.974 0.339 0.552
Co 0.272 0.780 0.358
Co 0.740 0.463 0.096
Co 0.772 0.528 0.358
Co 0.232 0.209 0.082
Co 0.474 0.068 0.553
Co 0.266 0.277 0.339
Co 0.732 0.958 0.082
F 0.576 0.689 0.396
F 0.960 0.859 0.318
F 0.237 0.368 0.470
F 0.548 0.609 0.065
F 0.433 0.876 0.124
F 0.715 0.366 0.964
F 0.174 0.701 0.778
F 0.666 0.313 0.780
F 0.783 0.560 0.228
F 0.667 0.242 0.568
F 0.076 0.638 0.396
F 0.031 0.446 0.660
F 0.459 0.919 0.311
F 0.934 0.815 0.121
F 0.047 0.550 0.065
F 0.557 0.615 0.870
F 0.170 0.249 0.957
F 0.058 0.440 0.870
F 0.283 0.682 0.228
F 0.167 0.172 0.567
F 0.565 0.186 0.376
F 0.959 0.365 0.311
F 0.279 0.910 0.478
F 0.533 0.105 0.050
F 0.433 0.372 0.120
F 0.674 0.851 0.958
F 0.782 0.125 0.880
F 0.620 0.806 0.774
F 0.780 0.056 0.213
F 0.736 0.998 0.470
F 0.064 0.132 0.376
F 0.778 0.458 0.477
F 0.461 0.428 0.317
F 0.933 0.313 0.123
F 0.033 0.045 0.050
F 0.105 0.199 0.772
F 0.217 0.741 0.964
F 0.290 0.938 0.879
F 0.281 0.178 0.213
F 0.533 0.017 0.661
V has 6 F at 1.69–1.99 Å; Co has 5 or 6 F at 1.70–1.96 Å.
Volume 13.57 Å³/atom. Energy +9.7 meV/atom.

S19, with 52 atoms in the cell that was calculated:
P1; a 5.303, b 9.558, c 13.969, α 82.2, β 82.7, γ 89.4
V 0.460 0.421 0.868
V 0.953 0.926 0.866
Co 0.654 0.950 0.369
Co 0.171 0.755 0.095
Co 0.844 0.375 0.571
Co 0.163 0.708 0.351
Co 0.670 0.505 0.097
Co 0.651 0.454 0.353
Co 0.173 0.253 0.109
Co 0.852 0.692 0.567
Co 0.148 0.203 0.369
Co 0.673 0.002 0.108
F 0.350 0.547 0.391
F 0.968 0.867 0.319
F 0.135 0.762 0.478
F 0.486 0.667 0.060
F 0.356 0.900 0.135
F 0.210 0.346 0.975
F 0.264 0.388 0.786
F 0.195 0.885 0.783
F 0.664 0.553 0.226
F 0.657 0.828 0.489
F 0.856 0.595 0.399
F 0.786 0.259 0.676
F 0.475 0.807 0.322
F 0.853 0.839 0.140
F 0.985 0.606 0.062
F 0.588 0.254 0.882
F 0.667 0.451 0.972
F 0.083 0.086 0.878
F 0.165 0.658 0.225
F 0.067 0.522 0.579
F 0.347 0.045 0.410
F 0.958 0.365 0.321
F 0.099 0.277 0.492
F 0.493 0.164 0.075
F 0.352 0.403 0.140
F 0.167 0.856 0.970
F 0.745 0.990 0.789
F 0.707 0.492 0.787
F 0.656 0.046 0.240
F 0.631 0.347 0.479
F 0.845 0.092 0.408
F 0.620 0.541 0.586
F 0.455 0.305 0.323
F 0.853 0.344 0.136
F 0.992 0.106 0.076
F 0.829 0.757 0.891
F 0.709 0.962 0.976
F 0.329 0.581 0.889
F 0.157 0.158 0.240
F 0.842 0.767 0.671
V has 6 F at 1.69–2.00 Å; Co has 5 or 6 F at 1.70–1.98 Å.
Volume 13.38 Å³/atom. Energy +10.2 meV/atom.

S50, with 26 atoms in the cell that was calculated:
P1; a 5.020, b 5.193, c 13.701, α 81.3, β 79.5, γ 89.1
V 0.227 0.121 0.148
Co 0.741 0.142 0.630
Co 0.096 0.482 0.903
Co 0.620 0.516 0.399
Co 0.237 0.643 0.631
Co 0.596 0.985 0.902
F 0.417 0.941 0.653
F 0.065 0.344 0.604
F 0.407 0.699 0.493
F 0.414 0.687 0.879
F 0.306 0.192 0.865
F 0.122 0.370 0.039
F 0.031 0.287 0.231
F 0.353 0.896 0.230
F 0.777 0.045 0.766
F 0.892 0.724 0.352
F 0.946 0.850 0.594
F 0.414 0.362 0.338
F 0.535 0.437 0.663
F 0.776 0.284 0.924
F 0.884 0.774 0.938
F 0.508 0.323 0.123
F 0.421 0.947 0.039
F 0.961 0.935 0.131
F 0.060 0.580 0.766
F 0.716 0.243 0.492
V has 6 F at 1.70–1.96 Å; Co has 4 or 6 F at 1.72–1.91 Å.
Volume 13.35 Å³/atom. Energy +13.9 meV/atom.
By those neighbours, no two V share an anion; the Co polyhedra share corners with one another and form sheets. All the bonds between cations and anions together form sheets.

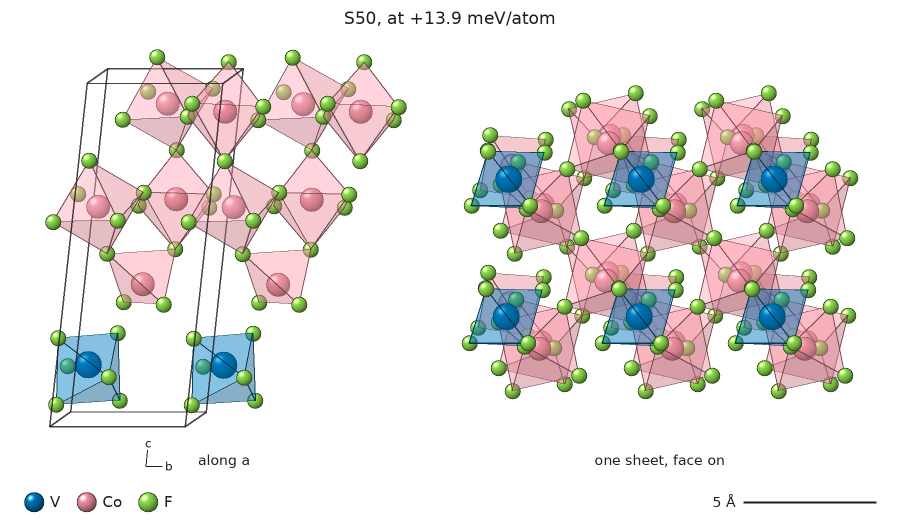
S50, at +13.9 meV/atom, seen along a (left) and as one sheet, face on (right), with its conventional cell outlined. Polyhedra are drawn round V and Co.

S63, with 52 atoms in the cell that was calculated:
P1; a 5.215, b 9.889, c 14.061, α 80.0, β 79.9, γ 89.8
V 0.507 0.119 0.139
V 0.004 0.612 0.141
Co 0.576 0.615 0.640
Co 0.898 0.800 0.901
Co 0.429 0.277 0.415
Co 0.077 0.867 0.637
Co 0.398 0.052 0.900
Co 0.577 0.115 0.638
Co 0.889 0.300 0.903
Co 0.431 0.773 0.415
Co 0.076 0.367 0.639
Co 0.389 0.550 0.904
F 0.282 0.531 0.607
F 0.870 0.703 0.666
F 0.178 0.348 0.504
F 0.192 0.892 0.931
F 0.105 0.656 0.865
F 0.283 0.580 0.035
F 0.248 0.040 0.219
F 0.172 0.522 0.223
F 0.487 0.022 0.767
F 0.647 0.207 0.504
F 0.646 0.703 0.505
F 0.617 0.407 0.337
F 0.369 0.765 0.670
F 0.602 0.710 0.874
F 0.691 0.946 0.931
F 0.366 0.277 0.117
F 0.838 0.707 0.034
F 0.856 0.470 0.117
F 0.981 0.894 0.768
F 0.270 0.643 0.381
F 0.285 0.031 0.604
F 0.872 0.203 0.665
F 0.176 0.842 0.504
F 0.179 0.388 0.934
F 0.103 0.155 0.870
F 0.335 0.083 0.032
F 0.750 0.657 0.222
F 0.681 0.164 0.221
F 0.488 0.523 0.771
F 0.788 0.970 0.601
F 0.785 0.469 0.604
F 0.263 0.146 0.385
F 0.369 0.264 0.670
F 0.605 0.213 0.864
F 0.679 0.445 0.936
F 0.177 0.765 0.128
F 0.786 0.202 0.032
F 0.671 0.971 0.124
F 0.982 0.394 0.770
F 0.615 0.907 0.339
V has 6 F at 1.69–1.97 Å; Co has 4 or 6 F at 1.72–1.92 Å.
Volume 13.52 Å³/atom. Energy +15.1 meV/atom.
By those neighbours, no two V share an anion; the Co polyhedra share corners with one another and form sheets. All the bonds between cations and anions together form sheets.

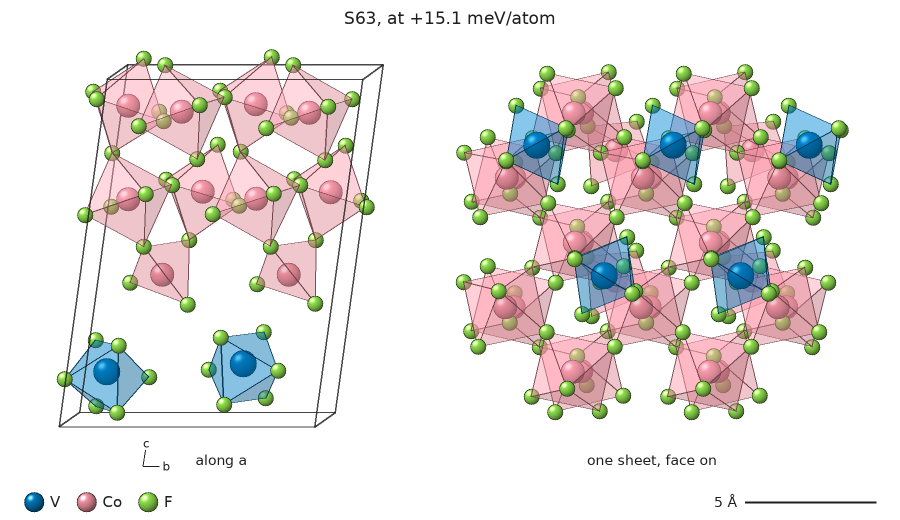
S63, at +15.1 meV/atom, seen along a (left) and as one sheet, face on (right), with its conventional cell outlined. Polyhedra are drawn round V and Co.

S65, with 52 atoms in the cell that was calculated:
P1; a 7.221, b 7.293, c 13.819, α 90.0, β 75.0, γ 89.8
V 0.325 0.314 0.458
V 0.824 0.783 0.457
Co 0.318 0.788 0.974
Co 0.456 0.786 0.700
Co 0.322 0.286 0.974
Co 0.456 0.286 0.701
Co 0.454 0.772 0.207
Co 0.819 0.286 0.973
Co 0.957 0.286 0.701
Co 0.821 0.787 0.975
Co 0.955 0.786 0.700
Co 0.957 0.330 0.203
F 0.308 0.086 0.493
F 0.692 0.847 0.731
F 0.719 0.251 0.665
F 0.425 0.986 0.260
F 0.442 0.230 0.839
F 0.250 0.038 0.000
F 0.306 0.763 0.113
F 0.865 0.036 0.999
F 0.689 0.803 0.373
F 0.545 0.295 0.376
F 0.826 0.547 0.461
F 0.493 0.540 0.727
F 0.417 0.032 0.677
F 0.428 0.556 0.259
F 0.582 0.852 0.950
F 0.695 0.764 0.114
F 0.552 0.243 0.011
F 0.325 0.820 0.839
F 0.454 0.340 0.566
F 0.589 0.752 0.563
F 0.955 0.756 0.565
F 0.191 0.325 0.739
F 0.218 0.725 0.671
F 0.930 0.546 0.255
F 0.947 0.817 0.838
F 0.774 0.538 0.953
F 0.806 0.335 0.111
F 0.387 0.537 0.952
F 0.320 0.549 0.464
F 0.044 0.806 0.376
F 0.189 0.295 0.375
F 0.018 0.039 0.678
F 0.892 0.532 0.726
F 0.929 0.118 0.259
F 0.086 0.333 0.942
F 0.198 0.337 0.112
F 0.055 0.722 0.004
F 0.833 0.231 0.838
F 0.803 0.009 0.495
F 0.088 0.338 0.565
V has 6 F at 1.70–1.97 Å; Co has 4 or 6 F at 1.72–1.93 Å.
Volume 13.52 Å³/atom. Energy +15.1 meV/atom.
By those neighbours, no two V share an anion; the Co polyhedra share corners with one another and form sheets. All the bonds between cations and anions together form sheets.

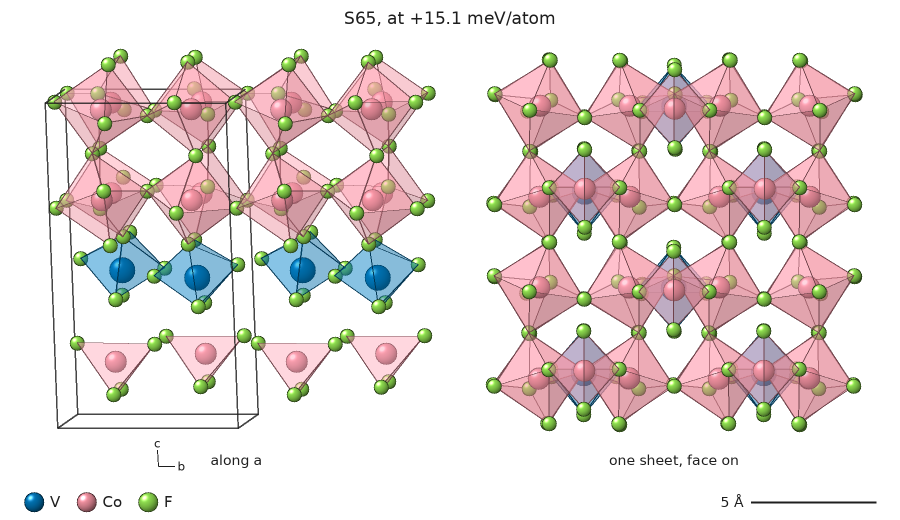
S65, at +15.1 meV/atom, seen along a (left) and as one sheet, face on (right), with its conventional cell outlined. Polyhedra are drawn round V and Co.

The lowest state's formation energy from the elements is -2.133 eV per atom. It lies at +26.0 meV/atom against the lowest mixture of the competing phases that were tried. At 0 K in this potential, VCo5F20 is unstable against decomposition into VF5 and CoF3. In this potential, at 100, 200 and 300 K VCo5F20 is unstable, and would split into CoF3 and VF5; at 450, 600, 750 and 900 K it is unstable, and would split into CoF3 and VF5 gas.
